# Inelastic neutron scattering: Ga3CoCl6, polymorph S1

The nominal charges in Ga3CoCl6 are Ga +1, Co +3 and Cl -1.

The phonons here are calculated in the learned interatomic potential that was used for the structure search.

A neutron that creates a phonon loses that phonon's energy, so the scattering at each momentum transfer Q maps the spectrum. For one mode of angular frequency ω and eigenvector e, the strength is |Σ b·exp(−Q·U·Q/2)·(Q·e)/√m|²·(n + 1)·ħ/(2ω). Σ runs over the primitive cell's N atoms, b is the natural element's coherent scattering length in pymatgen's table, U the atom's mean square displacement, m its mass and n the mode's occupation. The dynamical matrix is taken at Q with the atoms' positions in its phases, so e already holds the phase factor through which the atoms interfere. S(Q, E) is the sum of the strengths in an energy bin, averaged over the directions of Q, and divided by N and by the bin's width. Modes under 0.1 THz are left out.

## Polymorph S1

The phonons are the learned potential's, from a supercell of 1950 atoms. In each of 40 shells of Q, 0.25 1/Å thick, 100 vectors were drawn at random. The table gives S(Q, E) in thousandths of fm² per meV and atom, averaged over ranges of Q in 1/Å. Empty rows are skipped. Below the optical modes the scattering comes from few of the vectors, and is the least sure. Warming fills the low modes, but its thermal factor also weakens every one-phonon line, so the warm spectrum can lie under the cold one at high energies.

| Energy (meV) | 20 K, Q 0 to 2 | 20 K, Q 2 to 4 | 20 K, Q 4 to 6 | 20 K, Q 6 to 8 | 20 K, Q 8 to 10 | 300 K, Q 2 to 10 |
| --- | --- | --- | --- | --- | --- | --- |
| 0.0 to 1.2 | 0.2 | 0.9 | 0.4 | 106.2 | 256.1 | 538.3 |
| 1.2 to 2.4 | 0.4 | 9.1 | 27.1 | 57.0 | 92.6 | 257.6 |
| 2.4 to 3.7 | 0.7 | 23.4 | 39.8 | 105.9 | 182.7 | 375.9 |
| 3.7 to 4.9 | 1.0 | 42.5 | 60.2 | 190.3 | 204.9 | 445.0 |
| 4.9 to 6.1 | 2.3 | 61.5 | 109.8 | 205.1 | 338.2 | 530.0 |
| 6.1 to 7.3 | 5.6 | 97.4 | 166.7 | 378.5 | 548.6 | 750.1 |
| 7.3 to 8.5 | 7.3 | 91.6 | 233.6 | 388.0 | 614.9 | 729.4 |
| 8.5 to 9.7 | 8.7 | 120.0 | 260.4 | 450.6 | 766.5 | 760.2 |
| 9.7 to 11.0 | 8.3 | 97.8 | 230.0 | 427.7 | 664.7 | 609.9 |
| 11.0 to 12.2 | 10.5 | 94.5 | 243.2 | 428.8 | 604.8 | 533.7 |
| 12.2 to 13.4 | 12.2 | 114.1 | 276.0 | 489.3 | 732.3 | 581.2 |
| 13.4 to 14.6 | 9.9 | 80.2 | 197.7 | 357.9 | 537.9 | 385.1 |
| 14.6 to 15.8 | 7.5 | 62.1 | 142.0 | 276.8 | 398.8 | 271.7 |
| 15.8 to 17.0 | 7.8 | 59.0 | 169.9 | 264.8 | 400.6 | 257.7 |
| 17.0 to 18.3 | 16.3 | 124.7 | 316.0 | 556.2 | 840.6 | 511.7 |
| 18.3 to 19.5 | 9.7 | 81.6 | 190.1 | 370.7 | 556.4 | 332.5 |
| 19.5 to 20.7 | 5.6 | 48.1 | 118.2 | 203.8 | 329.0 | 191.1 |
| 24.3 to 25.6 | 6.7 | 54.6 | 134.8 | 250.7 | 380.2 | 205.0 |
| 25.6 to 26.8 | 13.4 | 88.0 | 232.4 | 420.1 | 629.7 | 333.0 |
| 26.8 to 28.0 | 11.3 | 60.4 | 164.4 | 316.9 | 429.8 | 224.5 |
| 28.0 to 29.2 | 1.9 | 10.8 | 25.6 | 46.9 | 76.8 | 36.1 |
| 29.2 to 30.4 | 0.2 | 1.0 | 2.7 | 2.9 | 6.8 | 2.9 |
| 30.4 to 31.6 | 6.0 | 27.7 | 82.7 | 145.8 | 209.8 | 100.4 |
| 31.6 to 32.9 | 0.8 | 2.2 | 13.1 | 20.2 | 26.9 | 13.5 |
| 32.9 to 34.1 | 4.2 | 24.8 | 68.1 | 125.5 | 177.4 | 83.1 |
| 34.1 to 35.3 | 4.0 | 21.1 | 60.6 | 115.6 | 174.3 | 75.6 |
| 35.3 to 36.5 | 4.6 | 26.5 | 66.2 | 128.4 | 190.3 | 83.1 |
| 36.5 to 37.7 | 6.2 | 33.3 | 97.9 | 176.6 | 249.6 | 112.8 |
| 37.7 to 38.9 | 3.5 | 16.7 | 45.9 | 77.6 | 114.4 | 50.8 |
| 38.9 to 40.2 | 6.2 | 26.8 | 78.4 | 137.4 | 214.6 | 90.4 |
| 40.2 to 41.4 | 5.4 | 20.2 | 64.1 | 107.0 | 155.2 | 68.8 |
| 41.4 to 42.6 | 0.1 | 0.1 | 0.5 | 0.4 | 3.0 | 0.7 |
| 42.6 to 43.8 | 0.1 | 0.3 | 1.3 | 0.6 | 3.0 | 1.0 |
| 43.8 to 45.0 | 0.4 | 2.0 | 4.2 | 9.6 | 14.6 | 5.8 |
| 45.0 to 46.2 | 2.8 | 9.6 | 32.2 | 50.7 | 75.4 | 32.3 |
| 46.2 to 47.5 | 0.6 | 1.5 | 6.0 | 10.6 | 16.6 | 6.5 |

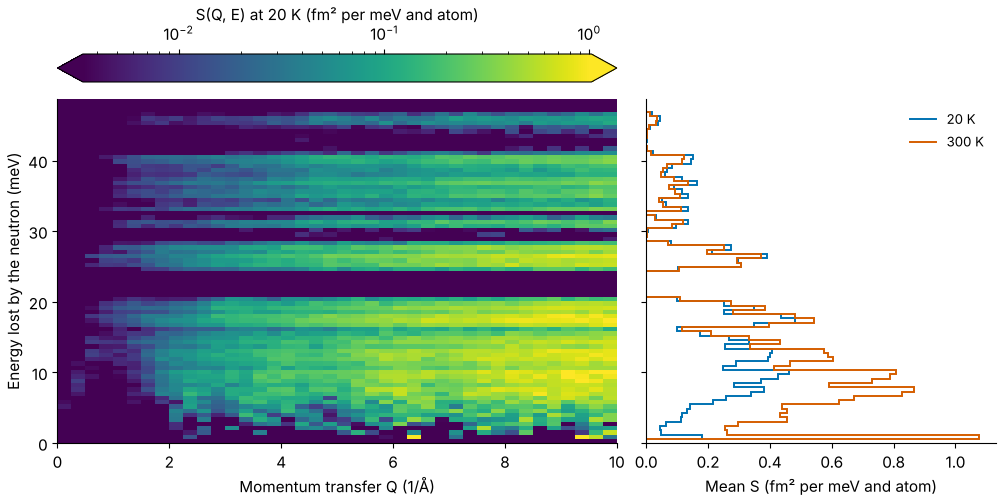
The coherent one-phonon scattering by a powder of S1 at 20 K (left, on a logarithmic scale), and its mean over Q from 2 to 10 1/Å at two temperatures (right). The speckle comes from sampling 100 vectors in each shell of Q.

These are the peaks of the mean spectrum at 20 K. A peak is a bin, 0.61 meV wide, that stands over three combined standard errors above the dip between it and any higher one. The search starts after the first bin that lies wholly above 0.1 THz, and at most the ten highest are listed.

| Energy (meV) | THz | S (fm² per meV and atom) | Standard error of S over ten batches of directions |
| --- | --- | --- | --- |
| 7.6 | 1.84 | 0.3814 | ±0.0275 |
| 10.0 | 2.43 | 0.4632 | ±0.0141 |
| 13.1 | 3.16 | 0.4059 | ±0.0125 |
| 14.3 | 3.46 | 0.3335 | ±0.0112 |
| 17.3 | 4.19 | 0.4823 | ±0.0079 |
| 19.2 | 4.63 | 0.3479 | ±0.0062 |
| 26.5 | 6.40 | 0.3895 | ±0.0048 |
| 27.7 | 6.69 | 0.2736 | ±0.0063 |
| 36.8 | 8.90 | 0.1646 | ±0.0048 |
| 40.5 | 9.78 | 0.1522 | ±0.0038 |

## Limits

The bars cover the sampling alone. Incoherent scattering, absorption, scattering by several phonons and the modes' widths are left out, as is which Q and E an instrument can reach. No separate long-range electric term is added to the phonons, so the splitting of longitudinal from transverse optical modes is missing at Γ and rough near it.
